# Adsorption of small molecules: CrGaPRu3O9, polymorph F2

The nominal charges in CrGaPRu3O9 are Cr +3, Ga +3, P +3, Ru +3 and O -2.

## Set-up

The slabs are cut from F2-1, the ordering of polymorph F2 that stands for the most weight at 300 K, 97%. Its indices are those of the surface energies.

The adsorption energy is E = E_both − E_slab − E_molecule, which is negative where the molecule binds. It bears on how the crystal takes to air, and on its use as a sensor or a catalyst.

The face is (1 −1 1), on its best cut. It is the upper side of the (1 −1 1) slab, whose other side differs and isn't searched. It is in a slab of 120 atoms whose surface cell is 9.94 by 12.48 Å at 73.6°, with one molecule in it. The sites are searched in PET-MAD, an open machine-learned potential trained on r²SCAN, with the D3 dispersion correction added. D3 alone treats Cr as Cu and Ru as Ag. In each try the molecule is turned at random, lowered at a random place until it touches, and relaxed together with 10 of the slab's atoms. Those over 4 Å under the top are held. So are the magnetic atoms and their nearest neighbours, out to 1.15 times each one's shortest distance, where PET-OMat had relaxed them, since PET-MAD has no spin. Any binding to them is therefore unsure, in either direction. Water is also started split, as OH and H. A molecule counts as split if its own bonds have changed. After each try the molecule is taken away and the face relaxed again. If that lies over 0.05 eV under the clean face, the molecule has also set off a change of the face, and E_slab is the changed face's energy. A try doesn't count if it gains over 6 eV, if it only swaps an H with the slab, or if the molecule or a piece of it ends over 4.5 Å from the slab.

## The search

PET-MAD returned −957.3594 eV for the clean slab, and the following for the molecules alone.

| Molecule | Energy (eV) | Bonds (Å) |
| --- | --- | --- |
| H₂O | −15.3019 | O–H 0.96, O–H 0.96 |
| CO₂ | −24.7570 | C–O 1.16, C–O 1.16 |
| CO | −16.0395 | O–C 1.13 |
| NH₃ | −20.7768 | N–H 1.01, N–H 1.01, N–H 1.01 |

### H₂O

The contacts are the shortest distance from each of the molecule's elements to the slab, and name the molecule's atom first. The height is its mean above the face's outermost atom.

| Started | Ended | Energy (eV) | E_slab (eV) | Adsorption energy (eV) | Its bonds (Å) | Closest contacts (Å) | Height (Å) | Face's largest move (Å) | Counts |
| --- | --- | --- | --- | --- | --- | --- | --- | --- | --- |
| whole | whole | −974.2281 | −957.3594 | −1.567 | O–H 0.98, O–H 0.99 | H–O 1.64, O–Cr 2.03 | 0.09 | 0.01 | yes |
| split | whole | −973.8073 | −957.3594 | −1.146 | O–H 0.97, O–H 0.99 | H–O 1.64, O–Ga 2.08 | 0.01 | 0.16 | yes |
| split | whole | −973.5443 | −957.3594 | −0.883 | O–H 0.97, O–H 0.97 | H–O 2.14, O–Ru 2.24 | 1.68 | 0.01 | yes |
| whole | whole | −973.5343 | −957.3594 | −0.873 | O–H 0.97, O–H 0.97 | H–O 2.08, O–Ru 2.23 | 1.63 | 0.01 | yes |
| whole | whole | −973.5093 | −957.3594 | −0.848 | O–H 0.96, O–H 0.97 | H–O 2.16, O–Ru 2.22 | 1.81 | 0.01 | yes |
| whole | whole | −973.5088 | −957.3594 | −0.847 | O–H 0.97, O–H 0.97 | H–O 2.14, O–Ru 2.22 | 1.80 | 0.01 | yes |
| whole | whole | −973.5082 | −957.3594 | −0.847 | O–H 0.97, O–H 0.97 | H–O 2.14, O–Ru 2.22 | 1.81 | 0.01 | yes |
| whole | whole | −973.4963 | −957.3594 | −0.835 | O–H 0.97, O–H 0.97 | O–Ru 2.24, H–O 2.43 | 1.77 | 0.01 | yes |
| split | whole | −973.4911 | −957.3594 | −0.830 | O–H 0.97, O–H 0.97 | O–Ru 2.22, H–O 2.25 | 1.74 | 0.01 | yes |
| whole | whole | −973.4835 | −957.3594 | −0.822 | O–H 0.97, O–H 0.98 | H–O 1.78, O–Ga 2.17 | 0.14 | 0.15 | yes |
| whole | whole | −973.4692 | −957.3594 | −0.808 | O–H 0.97, O–H 0.97 | O–Ru 2.23, H–O 2.31 | 1.74 | 0.01 | yes |
| whole | whole | −973.3922 | −957.3594 | −0.731 | O–H 0.97, O–H 0.97 | O–Ga 2.17, H–O 2.20 | 1.08 | 0.13 | yes |
| whole | whole | −973.3921 | −957.3594 | −0.731 | O–H 0.96, O–H 0.97 | O–Ga 2.17, H–O 2.21 | 1.07 | 0.13 | yes |
| whole | whole | −973.2622 | −957.3594 | −0.601 | O–H 0.96, O–H 0.96 | H–O 2.17, O–Ga 2.20 | 1.53 | 0.11 | yes |
| whole | whole | −973.0821 | −957.3594 | −0.421 | O–H 0.96, O–H 0.97 | H–O 2.30, O–O 2.77 | 1.16 | 0.04 | yes |
| whole | whole | −973.0785 | −957.3594 | −0.417 | O–H 0.96, O–H 0.96 | H–O 2.16, O–O 3.04 | 1.01 | 0.01 | yes |
| whole | whole | −973.0376 | −957.3594 | −0.376 | O–H 0.96, O–H 0.96 | H–O 2.03, O–O 2.97 | 1.03 | 0.01 | yes |
| split | split | −972.7137 | −957.3594 | −0.052 | O–H 0.96 | H–O 0.97, O–Ru 1.95 | 1.02 | 0.02 | yes |
| split | split | −972.6803 | −957.3594 | −0.019 | O–H 0.98 | H–O 1.00, O–Cr 1.80 | −0.31 | 0.10 | yes |
| split | split | −972.4915 | −957.3594 | 0.170 | O–H 0.96 | H–Ru 1.62, O–Ga 1.78 | 1.49 | 0.93 | yes |
| split | split | −972.0383 | −957.3594 | 0.623 | O–H 0.96 | H–O 1.01, O–Ru 1.94 | 0.75 | 0.11 | yes |
| split | split | −971.8129 | −957.3594 | 0.848 | O–H 0.96 | H–Ru 1.61, O–Ga 1.79 | 0.63 | 0.78 | yes |
| split | split | −971.8129 | −957.3594 | 0.848 | O–H 0.96 | H–Ru 1.61, O–Ga 1.80 | 0.62 | 0.77 | yes |
| split | split | −971.7740 | −957.3594 | 0.887 | O–H 0.96 | H–O 1.00, O–Ga 1.79 | 0.87 | 0.88 | yes |
| split | split | −971.6113 | −957.3594 | 1.050 | O–H 0.96 | O–P 1.59, H–Ru 1.62 | 1.52 | 0.97 | yes |
| split | split | −971.5465 | −957.3594 | 1.115 | O–H 0.96 | H–Ga 1.52, O–Ru 1.94 | 1.01 | 0.82 | yes |
| split | split | −971.3048 | −957.3594 | 1.357 | O–H 0.96 | H–Ga 1.51, O–Ga 1.84 | 1.20 | 1.89 | yes |
| split | split | −970.9034 | −957.3594 | 1.758 | none | H–O 1.00, O–Cr 1.61 | −1.16 | 0.07 | yes, though still falling |

### CO₂

| Started | Ended | Energy (eV) | E_slab (eV) | Adsorption energy (eV) | Its bonds (Å) | Closest contacts (Å) | Height (Å) | Face's largest move (Å) | Counts |
| --- | --- | --- | --- | --- | --- | --- | --- | --- | --- |
| whole | whole | −982.9326 | −957.3594 | −0.816 | C–O 1.15, C–O 1.17 | O–Cr 2.25, C–O 2.56 | 1.00 | 0.01 | yes |
| whole | whole | −982.7318 | −957.3594 | −0.615 | C–O 1.15, C–O 1.17 | O–Ru 2.41, C–O 2.84 | 2.13 | 0.00 | yes |
| whole | whole | −982.7202 | −957.3594 | −0.604 | C–O 1.16, C–O 1.16 | C–O 2.85, O–O 2.92 | 1.29 | 0.01 | yes |
| whole | whole | −982.7095 | −957.3594 | −0.593 | C–O 1.15, C–O 1.17 | O–Ru 2.38, C–O 2.76 | 2.31 | 0.00 | yes |
| whole | whole | −982.7094 | −957.3594 | −0.593 | C–O 1.15, C–O 1.17 | O–Ru 2.38, C–O 2.76 | 2.31 | 0.00 | yes |
| whole | whole | −982.7011 | −957.3594 | −0.585 | C–O 1.15, C–O 1.17 | O–Ru 2.45, C–O 2.69 | 2.11 | 0.00 | yes |
| whole | whole | −982.6717 | −957.3594 | −0.555 | C–O 1.15, C–O 1.17 | O–Ru 2.40, C–O 2.78 | 2.31 | 0.01 | yes |
| whole | whole | −982.6597 | −957.3594 | −0.543 | C–O 1.16, C–O 1.16 | C–O 2.92, O–O 2.95 | 1.43 | 0.01 | yes |
| whole | whole | −982.6502 | −957.3594 | −0.534 | C–O 1.16, C–O 1.17 | O–Ga 2.71, C–O 2.82 | 1.43 | 0.03 | yes |
| whole | whole | −982.6439 | −957.3594 | −0.527 | C–O 1.15, C–O 1.17 | O–Ga 2.60, C–O 2.72 | 1.82 | 0.05 | yes |
| whole | whole | −982.5963 | −957.3594 | −0.480 | C–O 1.16, C–O 1.17 | O–Ru 2.48, C–O 3.07 | 2.52 | 0.01 | yes |
| whole | whole | −982.5449 | −957.3594 | −0.428 | C–O 1.16, C–O 1.16 | O–O 3.00, C–O 3.14 | 1.53 | 0.01 | yes |
| whole | whole | −982.4912 | −957.3594 | −0.375 | C–O 1.16, C–O 1.16 | C–O 2.92, O–O 3.07 | 2.71 | 0.02 | yes |
| whole | whole | −982.4260 | −957.3594 | −0.310 | C–O 1.16, C–O 1.16 | O–O 3.15, C–O 3.24 | 2.84 | 0.00 | yes |

### CO

| Started | Ended | Energy (eV) | E_slab (eV) | Adsorption energy (eV) | Its bonds (Å) | Closest contacts (Å) | Height (Å) | Face's largest move (Å) | Counts |
| --- | --- | --- | --- | --- | --- | --- | --- | --- | --- |
| whole | whole | −974.5483 | −957.3594 | −1.149 | O–C 1.13 | C–Cr 1.97, O–O 2.92 | 0.55 | 0.00 | yes |
| whole | whole | −974.5227 | −957.3594 | −1.124 | O–C 1.13 | C–Ru 1.95, O–Ru 3.08 | 2.02 | 0.00 | yes |
| whole | whole | −974.4259 | −957.3594 | −1.027 | O–C 1.13 | C–Ru 1.97, O–Ru 3.10 | 1.98 | 0.00 | yes |
| whole | whole | −974.3793 | −957.3594 | −0.980 | O–C 1.13 | C–Ru 1.96, O–Ru 3.09 | 1.94 | 0.01 | yes |
| whole | whole | −974.2958 | −957.3594 | −0.897 | O–C 1.13 | C–Ru 1.98, O–Ru 3.11 | 1.98 | 0.00 | yes |
| whole | whole | −973.6678 | −957.3594 | −0.269 | O–C 1.13 | C–O 3.03, O–O 3.19 | 1.54 | 0.00 | yes |
| whole | whole | −973.6339 | −957.3594 | −0.235 | O–C 1.13 | C–O 2.94, O–O 3.15 | 1.54 | 0.00 | yes |
| whole | whole | −973.6130 | −957.3594 | −0.214 | O–C 1.13 | O–O 3.02, C–O 3.04 | 1.71 | 0.01 | yes |
| whole | whole | −973.5907 | −957.3594 | −0.192 | O–C 1.13 | O–O 3.03, C–O 3.39 | 1.57 | 0.00 | yes |
| whole | whole | −973.5674 | −957.3594 | −0.169 | O–C 1.13 | C–O 3.02, O–O 3.05 | 2.50 | 0.01 | yes |
| whole | whole | −973.5413 | −957.3594 | −0.142 | O–C 1.13 | C–O 3.09, O–O 3.24 | 2.62 | 0.01 | yes |
| whole | whole | −973.5224 | −957.3594 | −0.124 | O–C 1.13 | C–O 3.13, O–O 3.21 | 2.86 | 0.00 | yes |
| whole | whole | −973.5150 | −957.3594 | −0.116 | O–C 1.13 | O–O 3.15, C–O 3.22 | 2.79 | 0.00 | yes |
| whole | whole | −973.5031 | −957.3594 | −0.104 | O–C 1.13 | C–O 3.18, O–O 3.28 | 2.89 | 0.00 | yes |

### NH₃

| Started | Ended | Energy (eV) | E_slab (eV) | Adsorption energy (eV) | Its bonds (Å) | Closest contacts (Å) | Height (Å) | Face's largest move (Å) | Counts |
| --- | --- | --- | --- | --- | --- | --- | --- | --- | --- |
| whole | whole | −979.4975 | −957.3594 | −1.361 | N–H 1.01, N–H 1.01, N–H 1.01 | N–Ru 2.15, H–O 2.46 | 1.91 | 0.01 | yes |
| whole | whole | −979.4972 | −957.3594 | −1.361 | N–H 1.01, N–H 1.01, N–H 1.01 | N–Ru 2.15, H–O 2.39 | 1.91 | 0.01 | yes |
| whole | whole | −979.4950 | −957.3594 | −1.359 | N–H 1.01, N–H 1.01, N–H 1.01 | N–Ru 2.15, H–O 2.32 | 1.91 | 0.01 | yes |
| whole | whole | −979.4622 | −957.3594 | −1.326 | N–H 1.01, N–H 1.01, N–H 1.01 | N–Ru 2.16, H–O 2.35 | 1.84 | 0.01 | yes |
| whole | whole | −979.4591 | −957.3594 | −1.323 | N–H 1.01, N–H 1.01, N–H 1.01 | N–Ru 2.15, H–O 2.44 | 1.83 | 0.01 | yes |
| whole | whole | −979.4558 | −957.3594 | −1.320 | N–H 1.01, N–H 1.01, N–H 1.01 | N–Ru 2.16, H–O 2.48 | 1.86 | 0.01 | yes |
| whole | whole | −979.2967 | −957.3594 | −1.161 | N–H 1.01, N–H 1.01, N–H 1.02 | H–O 1.82, N–Ga 2.10 | 0.27 | 0.21 | yes |
| whole | whole | −979.1599 | −957.3594 | −1.024 | N–H 1.01, N–H 1.01, N–H 1.02 | N–Ga 2.14, H–O 2.54 | 1.39 | 0.19 | yes |
| whole | whole | −979.1599 | −957.3594 | −1.024 | N–H 1.01, N–H 1.01, N–H 1.02 | N–Ga 2.14, H–O 2.54 | 1.40 | 0.19 | yes |
| whole | whole | −978.3894 | −957.3594 | −0.253 | N–H 1.01, N–H 1.01, N–H 1.01 | H–O 2.14, N–O 3.07 | 1.62 | 0.01 | yes |
| whole | whole | −978.3555 | −957.3594 | −0.219 | N–H 1.01, N–H 1.01, N–H 1.01 | H–O 2.23, N–O 2.99 | 1.79 | 0.00 | yes |
| whole | whole | −978.2730 | −957.3594 | −0.137 | N–H 1.01, N–H 1.01, N–H 1.01 | H–O 2.28, N–O 3.21 | 2.91 | 0.02 | yes |
| whole | whole | −978.2531 | −957.3594 | −0.117 | N–H 1.01, N–H 1.01, N–H 1.01 | H–O 2.56, N–O 3.20 | 2.99 | 0.02 | yes |
| whole | whole | −978.2339 | −957.3594 | −0.098 | N–H 1.01, N–H 1.01, N–H 1.01 | H–O 2.74, N–O 3.21 | 2.74 | 0.01 | yes |

For the most strongly bound try, H₂O, E = −974.2281 − (−957.3594) − (−15.3019) = −1.567 eV. The whole search took 10 minutes on a machine with 60 CPU cores.

## Result

| Molecule | PET-MAD (eV) | Closest contacts (Å) |
| --- | --- | --- |
| H₂O | −1.57 | H–O 1.64, O–Cr 2.03 |
| NH₃ | −1.36 | N–Ru 2.15, H–O 2.46 |
| CO | −1.15 | C–Cr 1.97, O–O 2.92 |
| CO₂ | −0.82 | O–Cr 2.25, C–O 2.56 |
| H₂O, split | −0.05 | H–O 0.97, O–Ru 1.95 |

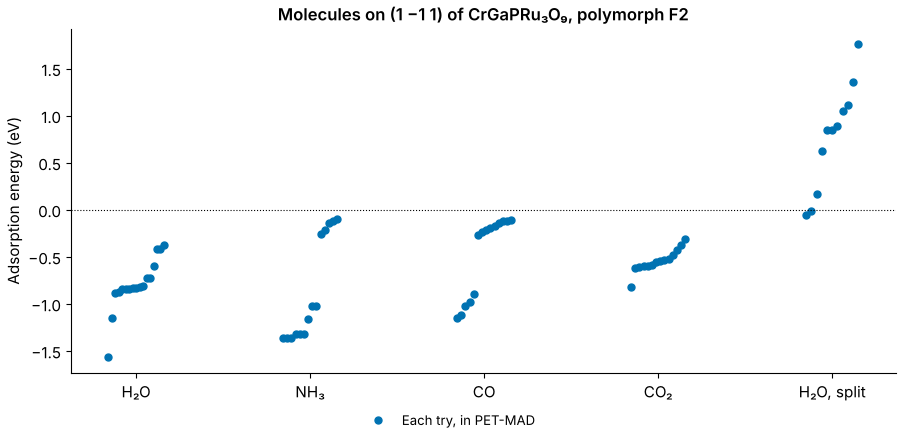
The adsorption energy at the end of each try that counts. Below zero the molecule is bound.

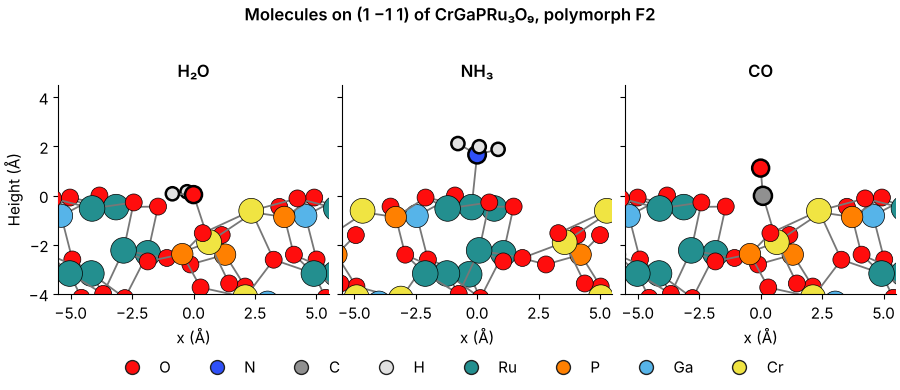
The geometries of the most strongly bound molecules in PET-MAD, seen along y, with a slice of the slab 7.2 Å deep. The molecule's atoms have heavy outlines and are drawn in front, and heights are from the face's outermost atom, which can lie outside the slice.

## Limits

These are static energies at 0 K for one molecule in each cell, with no zero-point energy or entropy. No barrier to splitting was calculated, and a search from random starts can miss the lowest site. Molecules with a spin, such as O₂, were left out, as PET-MAD has none. CO₂ was only started straight, and its lowest try stayed nearly so. Bent and bonded to the face, it might bind far more strongly. No try has a value in DFT, so these have no error bar.

## Warnings and later runs

These are from the report's output for this calculation, and apply here too.

PET-MAD usually overbinds CO₂. On other faces, DFT bound it more weakly in 95% of 257 checks, by a median of 0.15 eV, or 28%.
